# The orderings of Mn2Zn3Cu2Ni2Cl18 on framework F2

The nominal charges in Mn2Zn3Cu2Ni2Cl18 are Mn +2, Zn +2, Cu +2, Ni +2 and Cl -1. This lists ways in which its elements can be arranged on one framework, each relaxed, atoms and cell together. These energies come from a learned interatomic potential, not from DFT, and are for static structures at zero pressure.

Framework F2 was taken from state S101. In its cell of 54 atoms, Mn, Ni, Cu and Zn share sites, which gives 643242600 arrangements. With the shared sites taken as alike it has space group R-3m, and 36 symmetry operations map the cell on itself. 2087 distinct ones were relaxed. A lattice cluster expansion proposed most of them, by importance sampling, but every energy is the potential's own.

The mean cell, in Å and degrees: a 7.089, b 9.354, c 17.825, α 99.1, β 97.1, γ 99.9
Its other atoms, in fractional coordinates:
Cl 0.104 0.915 0.416
Cl 0.899 0.589 0.085
Cl 0.904 0.425 0.251
Cl 0.088 0.081 0.250
Cl 0.083 0.242 0.082
Cl 0.916 0.261 0.418
Cl 0.435 0.250 0.415
Cl 0.228 0.922 0.086
Cl 0.235 0.756 0.251
Cl 0.422 0.415 0.248
Cl 0.414 0.575 0.081
Cl 0.257 0.594 0.419
Cl 0.773 0.585 0.415
Cl 0.566 0.256 0.085
Cl 0.568 0.091 0.250
Cl 0.755 0.749 0.247
Cl 0.747 0.909 0.081
Cl 0.588 0.929 0.416
Cl 0.086 0.409 0.916
Cl 0.925 0.094 0.584
Cl 0.913 0.926 0.751
Cl 0.092 0.576 0.749
Cl 0.102 0.746 0.582
Cl 0.907 0.759 0.919
Cl 0.421 0.743 0.915
Cl 0.251 0.428 0.586
Cl 0.250 0.260 0.752
Cl 0.426 0.911 0.747
Cl 0.441 0.079 0.580
Cl 0.241 0.092 0.920
Cl 0.753 0.076 0.915
Cl 0.589 0.762 0.585
Cl 0.580 0.594 0.751
Cl 0.763 0.243 0.746
Cl 0.766 0.412 0.581
Cl 0.573 0.426 0.919
The shared sites:
1 0.005 0.671 0.333
2 0.336 0.004 0.333
3 0.668 0.338 0.333
4 0.011 0.504 0.500
5 0.990 0.836 0.167
6 0.007 0.335 0.666
7 0.328 0.334 0.000
8 0.661 0.667 0.000
9 0.002 0.168 0.833
10 0.339 0.670 0.667
11 0.333 0.501 0.833
12 0.666 0.835 0.833
13 0.992 0.001 0.001
14 0.324 0.169 0.167
15 0.349 0.835 0.499
16 0.659 0.502 0.166
17 0.681 0.169 0.499
18 0.678 0.002 0.665

Each line gives the elements on the shared sites in that order, the space group before relaxing if it isn't P1, the number of arrangements that symmetry makes the same as this one, the relaxed volume in Å³/atom, and the energy in meV per atom above the lowest state of Mn2Zn3Cu2Ni2Cl18 that the search found. These are the 100 lowest of the 2087, in no order.

Mn Ni Mn Cu Mn Zn Zn Zn Zn Cu Ni Zn Ni Mn Cu Zn Cu Ni, ×36, 21.04, +0.6
Cu Cu Cu Ni Zn Ni Mn Mn Mn Zn Zn Zn Zn Mn Cu Ni Ni Zn, ×36, 21.05, +0.7
Mn Mn Mn Mn Zn Ni Ni Ni Cu Cu Cu Cu Zn Zn Zn Ni Zn Zn, ×36, 21.04, +0.4
Cu Cu Cu Ni Cu Mn Ni Ni Mn Mn Zn Zn Zn Ni Zn Zn Zn Mn, ×36, 21.05, +0.8
Mn Mn Mn Zn Zn Ni Ni Zn Cu Zn Cu Cu Ni Ni Mn Zn Zn Cu, ×36, 21.03, +0.5
Cu Cu Cu Zn Cu Mn Zn Ni Mn Mn Zn Mn Zn Ni Zn Ni Zn Ni, ×36, 21.06, +0.7
Zn Mn Mn Mn Ni Ni Ni Ni Cu Cu Cu Cu Zn Zn Zn Mn Zn Zn, ×36, 21.04, +0.5
Ni Mn Ni Zn Zn Cu Mn Mn Zn Cu Zn Zn Mn Ni Ni Zn Cu Cu, ×36, 21.06, +0.8
Zn Zn Ni Mn Ni Zn Cu Cu Zn Mn Zn Cu Cu Ni Mn Zn Mn Ni, ×36, 21.05, +0.7
Mn Zn Ni Mn Ni Ni Ni Zn Cu Zn Cu Cu Zn Zn Mn Zn Mn Cu, ×36, 21.03, +0.8
Zn Mn Mn Mn Ni Ni Ni Ni Cu Cu Cu Cu Zn Zn Mn Zn Zn Zn, ×36, 21.04, +0.4
Zn Ni Zn Cu Mn Cu Mn Mn Ni Cu Zn Zn Zn Zn Ni Mn Ni Cu, ×36, 21.05, +0.5
Ni Mn Mn Zn Zn Ni Zn Zn Cu Ni Cu Cu Zn Zn Mn Mn Ni Cu, ×36, 21.02, +0.8
Zn Mn Mn Mn Ni Ni Ni Ni Cu Cu Cu Cu Zn Zn Zn Zn Mn Zn, ×36, 21.04, +0.4
Cu Ni Ni Zn Cu Zn Zn Zn Mn Mn Mn Mn Zn Cu Ni Cu Ni Zn, ×36, 21.06, +0.4
Ni Zn Ni Cu Zn Zn Mn Mn Zn Ni Zn Zn Mn Mn Cu Ni Cu Cu, ×36, 21.05, +0.8
Mn Mn Mn Mn Ni Zn Ni Ni Cu Cu Cu Cu Zn Zn Ni Zn Zn Zn, ×36, 21.05, +0.6
Mn Zn Mn Mn Ni Ni Ni Ni Cu Cu Cu Cu Mn Zn Zn Zn Zn Zn, ×36, 21.04, +0.8
Ni Cu Ni Ni Cu Mn Zn Ni Zn Mn Zn Mn Zn Cu Mn Cu Zn Zn, ×36, 21.04, +0.7
Mn Mn Mn Mn Zn Ni Ni Ni Cu Cu Cu Cu Zn Zn Zn Zn Ni Zn, ×36, 21.04, +0.4
Mn Mn Mn Mn Ni Ni Ni Ni Cu Zn Cu Cu Cu Zn Zn Zn Zn Zn, ×36, 21.03, +0.6
Mn Mn Mn Mn Ni Ni Zn Ni Cu Cu Cu Cu Zn Zn Zn Zn Ni Zn, ×36, 21.04, +0.6
Ni Cu Zn Cu Zn Ni Mn Zn Mn Ni Zn Mn Mn Zn Cu Ni Cu Zn, ×36, 21.06, +0.6
Ni Ni Zn Cu Zn Zn Ni Zn Mn Cu Mn Mn Zn Zn Cu Ni Cu Mn, ×36, 21.04, +0.8
Mn Zn Mn Mn Zn Zn Cu Cu Ni Zn Zn Ni Cu Cu Ni Zn Mn Ni, ×36, 21.05, +0.6
Zn Ni Zn Cu Zn Zn Mn Mn Ni Ni Zn Zn Mn Ni Cu Mn Cu Cu, ×36, 21.05, +0.8
Ni Cu Ni Zn Cu Mn Zn Ni Zn Mn Zn Zn Ni Cu Zn Cu Mn Mn, ×36, 21.05, +0.3
Mn Mn Mn Mn Ni Ni Zn Ni Cu Cu Cu Cu Ni Zn Zn Zn Zn Zn, ×36, 21.04, +0.4
Mn Zn Zn Mn Ni Ni Cu Cu Cu Zn Zn Ni Cu Zn Ni Zn Mn Mn, ×36, 21.04, +0.7
Zn Mn Mn Mn Ni Ni Ni Ni Cu Cu Cu Cu Zn Mn Zn Zn Zn Zn, ×36, 21.04, +0.5
Mn Mn Mn Mn Zn Ni Ni Ni Cu Cu Cu Cu Ni Zn Zn Zn Zn Zn, ×36, 21.04, +0.4
Mn Mn Zn Mn Ni Ni Ni Ni Cu Cu Cu Cu Mn Zn Zn Zn Zn Zn, ×36, 21.03, +0.6
Mn Mn Mn Zn Mn Zn Ni Ni Cu Cu Cu Cu Zn Zn Ni Zn Zn Ni, ×36, 21.03, +0.8
Mn Mn Mn Mn Ni Ni Ni Zn Cu Cu Cu Cu Zn Zn Zn Zn Zn Ni, ×36, 21.03, +0.4
Zn Zn Zn Ni Mn Cu Mn Zn Mn Cu Zn Ni Zn Mn Ni Ni Cu Cu, ×36, 21.04, +0.7
Ni Zn Ni Cu Ni Cu Zn Mn Mn Cu Mn Mn Zn Zn Zn Zn Ni Cu, ×36, 21.04, +0.8
Zn Ni Ni Zn Cu Mn Ni Cu Zn Mn Zn Zn Ni Cu Mn Cu Zn Mn, ×36, 21.05, +0.5
Mn Mn Mn Mn Ni Cu Ni Ni Cu Ni Cu Cu Zn Zn Zn Zn Zn Zn, ×36, 21.03, +0.7
Zn Ni Zn Ni Mn Cu Mn Mn Zn Cu Zn Zn Zn Ni Cu Mn Ni Cu, ×36, 21.05, +0.6
Cu Zn Ni Zn Cu Mn Zn Ni Zn Ni Mn Zn Mn Cu Zn Cu Ni Mn, ×36, 21.04, +0.8
Mn Zn Zn Zn Zn Ni Cu Cu Ni Mn Ni Cu Cu Mn Zn Ni Mn Zn, ×36, 21.03, +0.6
Mn Mn Mn Zn Ni Ni Ni Ni Cu Cu Cu Cu Mn Zn Zn Zn Zn Zn, ×36, 21.04, +0.8
Ni Zn Ni Mn Zn Zn Cu Cu Zn Zn Mn Mn Cu Cu Ni Ni Zn Mn, ×36, 21.05, +0.8
Mn Mn Mn Mn Ni Ni Zn Ni Cu Cu Cu Cu Zn Ni Zn Zn Zn Zn, ×36, 21.04, +0.6
Mn Mn Mn Zn Zn Ni Zn Zn Cu Cu Cu Cu Ni Zn Ni Mn Ni Zn, ×36, 21.04, +0.8
Zn Ni Zn Ni Ni Mn Cu Cu Ni Mn Zn Zn Cu Zn Mn Cu Mn Zn, ×36, 21.06, +0.7
Zn Ni Ni Zn Ni Mn Cu Cu Zn Mn Zn Zn Cu Zn Ni Cu Mn Mn, ×36, 21.06, +0.7
Zn Mn Ni Mn Zn Zn Cu Cu Zn Zn Ni Cu Cu Ni Mn Ni Zn Mn, ×36, 21.05, +0.6
Zn Mn Mn Mn Ni Zn Cu Cu Zn Zn Ni Cu Cu Ni Zn Zn Mn Ni, ×36, 21.04, +0.8
Ni Cu Zn Cu Mn Zn Mn Zn Mn Zn Ni Mn Ni Zn Cu Ni Cu Zn, ×36, 21.05, +0.7
Mn Mn Mn Mn Ni Zn Ni Ni Cu Cu Cu Cu Zn Zn Zn Ni Zn Zn, ×36, 21.04, +0.6
Zn Mn Mn Mn Ni Ni Ni Ni Cu Cu Cu Cu Mn Zn Zn Zn Zn Zn, ×36, 21.04, +0.7
Zn Mn Zn Ni Mn Cu Zn Zn Cu Cu Ni Zn Zn Mn Ni Mn Ni Cu, ×36, 21.04, +0.6
Mn Mn Zn Mn Ni Ni Ni Ni Cu Cu Cu Cu Zn Mn Zn Zn Zn Zn, ×36, 21.04, +0.5
Mn Mn Mn Zn Zn Zn Zn Ni Cu Ni Cu Cu Ni Zn Mn Ni Zn Cu, ×36, 21.04, +0.3
Mn Mn Mn Mn Ni Ni Ni Zn Cu Cu Cu Cu Zn Zn Zn Zn Ni Zn, ×36, 21.05, +0.5
Ni Ni Ni Cu Zn Ni Mn Mn Zn Cu Zn Zn Mn Zn Cu Mn Cu Zn, ×36, 21.05, +0.7
Zn Zn Mn Mn Zn Zn Cu Cu Ni Ni Ni Ni Cu Cu Mn Zn Mn Zn, ×36, 21.05, +0.5
Ni Zn Zn Ni Zn Cu Mn Zn Zn Cu Ni Zn Mn Mn Ni Mn Cu Cu, ×36, 21.04, +0.6
Zn Mn Mn Mn Ni Ni Ni Ni Cu Cu Cu Cu Zn Zn Zn Zn Zn Mn, ×36, 21.02, +0.8
Ni Mn Mn Mn Mn Ni Ni Ni Cu Cu Cu Cu Zn Zn Zn Zn Zn Zn, ×36, 21.04, +0.6
Mn Zn Mn Cu Zn Cu Ni Mn Ni Cu Zn Ni Zn Mn Zn Zn Ni Cu, ×36, 21.05, +0.6
Zn Zn Mn Mn Ni Zn Zn Ni Cu Zn Cu Cu Ni Ni Mn Mn Zn Cu, ×36, 21.04, +0.7
Mn Mn Zn Zn Zn Cu Ni Mn Cu Zn Cu Cu Ni Zn Ni Ni Mn Zn, ×36, 21.03, +0.8
Mn Zn Mn Mn Ni Ni Ni Ni Cu Cu Cu Cu Zn Zn Zn Zn Mn Zn, ×36, 21.05, +0.4
Ni Ni Ni Zn Cu Mn Zn Cu Mn Zn Zn Mn Zn Cu Ni Cu Zn Mn, ×36, 21.05, +0.8
Zn Zn Zn Ni Mn Cu Zn Zn Ni Cu Ni Ni Mn Mn Zn Mn Cu Cu, ×36, 21.05, +0.7
Mn Mn Mn Mn Ni Ni Zn Ni Cu Cu Cu Cu Zn Zn Ni Zn Zn Zn, ×36, 21.05, +0.6
Mn Zn Mn Mn Ni Ni Ni Ni Cu Cu Cu Cu Zn Zn Mn Zn Zn Zn, ×36, 21.04, +0.4
Mn Mn Mn Mn Ni Ni Cu Ni Cu Ni Cu Cu Zn Zn Zn Zn Zn Zn, ×36, 21.04, +0.5
Mn Mn Mn Zn Ni Ni Ni Ni Cu Cu Cu Cu Zn Mn Zn Zn Zn Zn, ×36, 21.04, +0.5
Mn Mn Mn Mn Ni Zn Ni Ni Cu Cu Cu Cu Zn Zn Zn Zn Ni Zn, ×36, 21.04, +0.5
Zn Ni Cu Cu Ni Ni Mn Ni Zn Zn Zn Mn Mn Zn Cu Mn Cu Zn, ×36, 21.07, +0.8
Mn Mn Mn Mn Ni Ni Ni Zn Cu Cu Cu Cu Zn Zn Zn Ni Zn Zn, ×36, 21.04, +0.6
Zn Mn Zn Ni Mn Cu Zn Zn Zn Cu Ni Cu Ni Mn Ni Mn Zn Cu, ×36, 21.04, +0.8
Zn Mn Zn Mn Cu Ni Cu Cu Zn Mn Zn Ni Cu Zn Ni Ni Mn Zn, ×36, 21.04, +0.8
Mn Mn Mn Ni Mn Ni Ni Ni Cu Cu Cu Cu Zn Zn Zn Zn Zn Zn, ×36, 21.04, +0.6
Zn Zn Ni Cu Ni Ni Mn Mn Zn Zn Ni Zn Mn Mn Cu Zn Cu Cu, ×36, 21.07, +0.6
Mn Mn Mn Mn Ni Ni Ni Zn Cu Cu Cu Cu Zn Ni Zn Zn Zn Zn, ×36, 21.05, +0.6
Ni Cu Ni Mn Cu Mn Ni Zn Zn Mn Zn Zn Ni Cu Zn Cu Zn Mn, ×36, 21.04, +0.7
Mn Mn Zn Mn Ni Ni Ni Ni Cu Cu Cu Cu Zn Zn Zn Mn Zn Zn, ×36, 21.04, +0.5
Mn Mn Mn Zn Ni Ni Cu Zn Cu Zn Cu Cu Zn Mn Ni Zn Zn Ni, ×36, 21.04, +0.8
Zn Mn Zn Ni Mn Cu Zn Zn Ni Cu Ni Ni Zn Mn Cu Mn Zn Cu, ×36, 21.06, +0.5
Mn Mn Mn Zn Zn Ni Ni Zn Cu Cu Cu Cu Zn Mn Zn Zn Ni Ni, ×36, 21.03, +0.5
Ni Cu Zn Ni Cu Mn Ni Mn Mn Zn Mn Zn Zn Cu Zn Cu Ni Zn, ×36, 21.04, +0.8
Zn Ni Zn Mn Cu Mn Zn Ni Zn Ni Ni Zn Cu Cu Mn Cu Mn Zn, ×36, 21.06, +0.7
Zn Mn Mn Ni Mn Zn Ni Cu Cu Zn Cu Cu Ni Ni Mn Zn Zn Zn, ×36, 21.03, +0.6
Mn Mn Mn Mn Ni Ni Ni Ni Cu Cu Cu Cu Zn Zn Zn Zn Zn Zn, ×36, 21.06, +0.3
Ni Mn Zn Mn Zn Ni Cu Cu Zn Zn Cu Ni Cu Ni Zn Zn Mn Mn, ×36, 21.04, +0.8
Cu Ni Ni Cu Ni Zn Mn Zn Zn Ni Mn Mn Mn Zn Cu Zn Cu Zn, ×36, 21.04, +0.5
Mn Mn Mn Mn Ni Ni Zn Ni Cu Cu Cu Cu Zn Zn Zn Zn Zn Ni, ×36, 21.03, +0.4
Ni Mn Mn Zn Mn Cu Zn Zn Ni Cu Ni Cu Zn Mn Zn Zn Ni Cu, ×36, 21.04, +0.6
Mn Mn Mn Mn Zn Ni Ni Ni Cu Cu Cu Cu Zn Zn Zn Zn Zn Ni, ×36, 21.03, +0.3
Mn Mn Mn Mn Ni Ni Ni Zn Cu Cu Cu Cu Ni Zn Zn Zn Zn Zn, ×36, 21.04, +0.4
Mn Zn Mn Mn Ni Ni Ni Ni Cu Cu Cu Cu Zn Mn Zn Zn Zn Zn, ×36, 21.04, +0.5
Ni Zn Zn Cu Mn Cu Mn Zn Zn Cu Ni Ni Zn Mn Ni Mn Zn Cu, ×36, 21.04, +0.7
Mn Mn Mn Zn Ni Ni Ni Ni Cu Cu Cu Cu Zn Zn Zn Mn Zn Zn, ×36, 21.04, +0.6
Mn Zn Zn Cu Mn Cu Ni Zn Zn Cu Zn Ni Zn Mn Ni Mn Ni Cu, ×36, 21.03, +0.7
Mn Mn Mn Mn Ni Zn Ni Ni Cu Cu Cu Cu Zn Ni Zn Zn Zn Zn, ×36, 21.04, +0.5
Mn Ni Mn Mn Mn Ni Ni Ni Cu Cu Cu Cu Zn Zn Zn Zn Zn Zn, ×36, 21.05, +0.7

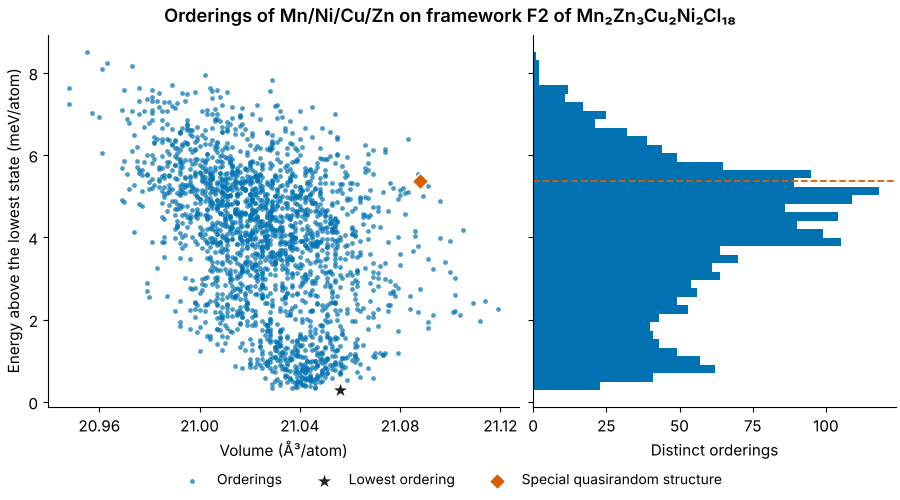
A sample of 2,087 orderings of Mn/Ni/Cu/Zn in the 54-atom cell of framework F2, weighted towards low energies, lies from +0.3 to +8.5 meV/atom once relaxed. The special quasirandom structure lies at +5.4.
